# The search for the structures of Y12ZnSn4

Y12ZnSn4 is treated as an alloy, with no charges. A search relaxed 29921 starts, in cells of up to 51 atoms, and found 2869 distinct states, numbered from the lowest. These energies come from a learned interatomic potential, not from DFT, and are for static structures at zero pressure. They are in meV per atom above the lowest state. A structure is given by its space group, its conventional cell in Å and degrees, and one atom of each site, with its Wyckoff position and fractional coordinates. Wave vectors and meshes refer to the primitive cell that was calculated, which isn't always the one printed. An atom's neighbours are those within 1.2 times the distance of its nearest, with each distance scaled by the two atoms' covalent radii, and any within the sum of those radii.

## The course of the search

Of the states, 2 lie within 5 meV/atom of the lowest, 10 within 10, 72 within 25, 369 within 50 and 2372 within 100. After the first search, 3 more lineages each began from starts of their own, and then all were merged. Before the merger the first search ended at 0.0 meV/atom, and the others at +9.7, +4.3 and +9.9. No start reached the lowest state directly: it came from changing or reordering another, so a lower state may well exist. Within 50 meV/atom of it, starts reached 366 states, 189 of them only once and 29 twice. By the Chao1 estimate about 592 more in that range were missed.

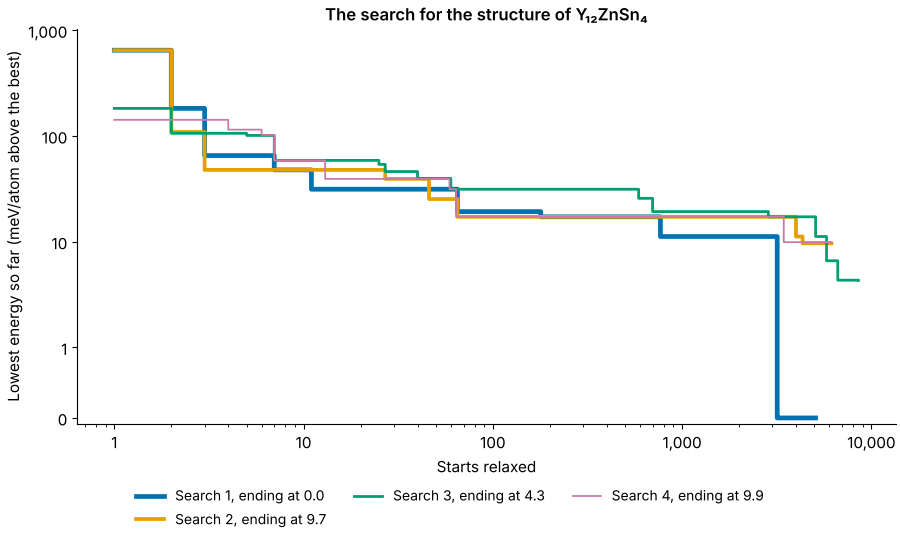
The lowest energy against the number of starts in 4 independent searches, which ended at 0.0, 9.7, 4.3 and 9.9 meV/atom above the lowest state. They were then merged, and 3,960 more starts, not shown, found nothing lower. The energy axis is linear up to 1 meV/atom and logarithmic above.

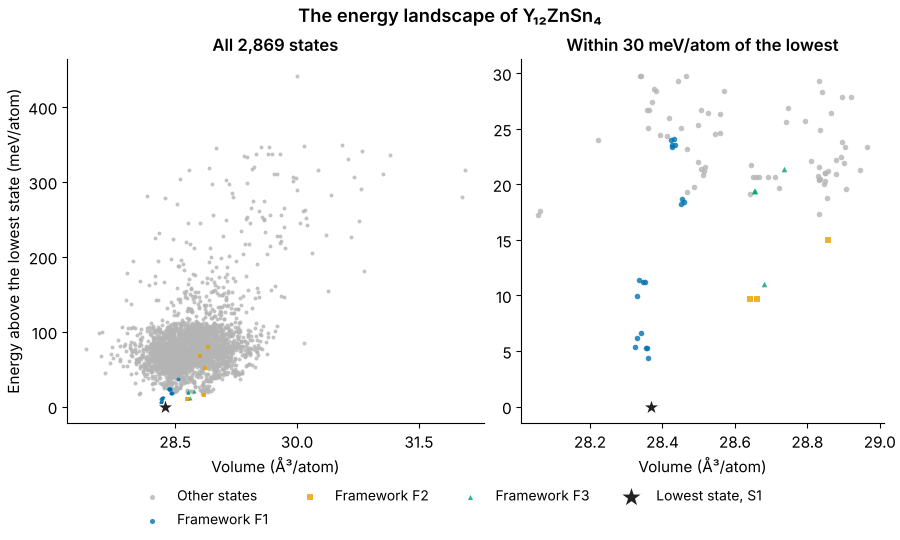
The energy and volume of the 2,869 states that the search relaxed fully, of which 97 lie within 30 meV/atom of the lowest. The lowest, S1, has space group C2/m and 28.37 Å³/atom. Only the lower starts were followed to the end, so high states are under-counted. A framework's colour marks any state that loosely matches its geometry, in a cell of any size.

## The low-lying structures

S1, with 17 atoms in the cell that was calculated:
C2/m; a 14.069, b 9.682, c 8.077, α 90.0, β 118.7, γ 90.0
Y 8j 0.790 0.309 0.733
Y 8j 0.056 0.677 0.739
Y 4i 0.581 0.500 0.393
Y 4i 0.308 0.500 0.014
Zn 2b 0.000 0.500 0.000
Sn 4g 0.000 0.156 0.000
Sn 4i 0.175 0.500 0.556
Y has 11 to 13 neighbours at 3.05–3.88 Å; Zn has 8 neighbours at 3.10–3.26 Å (uncounted ones from 3.33, among them Sn); Sn has 9 or 10 neighbours at 3.02–3.42 Å (uncounted ones from 3.33, among them Zn).
Volume 28.37 Å³/atom. Energy 0.0 meV/atom.

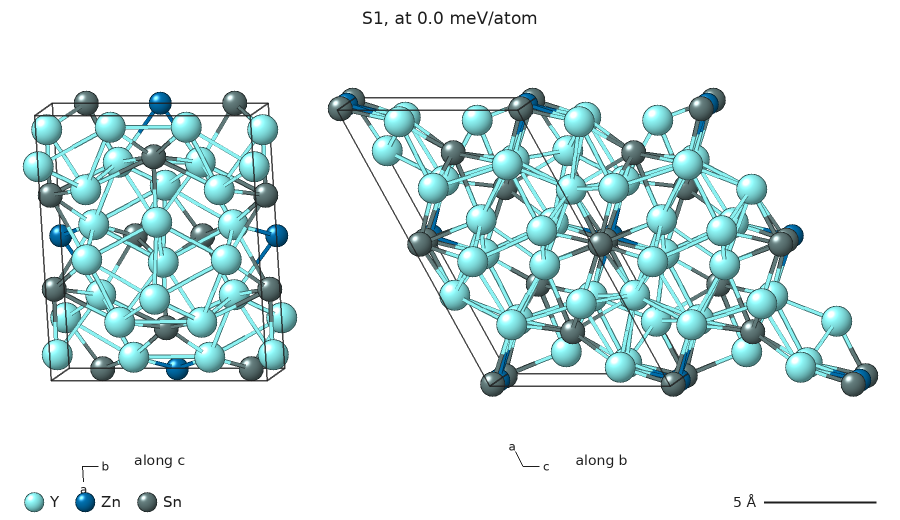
S1, at 0.0 meV/atom, seen along c (left) and along b (right), with its conventional cell outlined.

S2, with 34 atoms in the cell that was calculated:
P1; a 8.098, b 8.515, c 15.713, α 100.5, β 95.1, γ 113.1
Y 0.004 0.480 0.322
Y 0.407 0.291 0.591
Y 0.169 0.068 0.830
Y 0.986 0.181 0.647
Y 0.970 0.369 0.877
Y 0.229 0.939 0.414
Y 0.540 0.039 0.730
Y 0.372 0.464 0.022
Y 0.709 0.641 0.238
Y 0.848 0.660 0.033
Y 0.242 0.752 0.184
Y 0.808 0.827 0.470
Y 0.505 0.476 0.819
Y 0.901 0.297 0.093
Y 0.674 0.079 0.331
Y 0.487 0.183 0.148
Y 0.466 0.368 0.376
Y 0.725 0.928 0.911
Y 0.034 0.044 0.232
Y 0.864 0.459 0.521
Y 0.205 0.639 0.741
Y 0.351 0.660 0.541
Y 0.751 0.752 0.686
Y 0.300 0.822 0.966
Zn 0.608 0.060 0.531
Zn 0.929 0.705 0.853
Sn 0.581 0.234 0.940
Sn 0.434 0.715 0.358
Sn 0.781 0.405 0.705
Sn 0.628 0.880 0.119
Sn 0.077 0.236 0.443
Sn 0.280 0.409 0.204
Sn 0.139 0.884 0.617
Sn 0.104 0.061 0.029
Y has 11 to 13 neighbours at 3.02–3.88 Å (uncounted ones from 3.49); Zn has 8 or 9 neighbours at 2.88–3.27 Å (uncounted ones from 3.34); Sn has 8 to 10 neighbours at 2.88–3.49 Å (uncounted ones from 3.34).
Volume 28.36 Å³/atom. Energy +4.3 meV/atom.

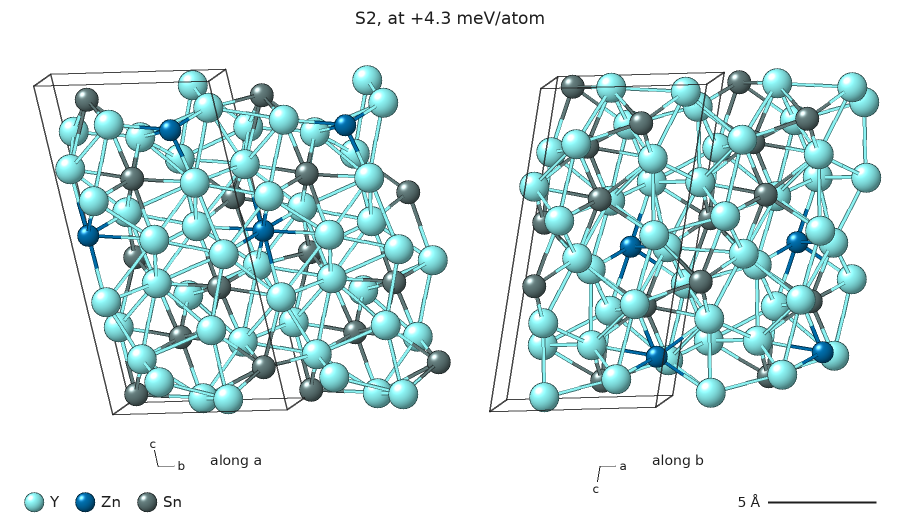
S2, at +4.3 meV/atom, seen along a (left) and along b (right), with its conventional cell outlined.

S3, with 34 atoms in the cell that was calculated:
C2; a 14.015, b 9.674, c 15.547, α 90.0, β 113.8, γ 90.0
Y 4c 0.189 0.895 0.135
Y 4c 0.187 0.757 0.631
Y 4c 0.816 0.259 0.871
Y 4c 0.315 0.904 0.372
Y 4c 0.925 0.884 0.135
Y 4c 0.924 0.768 0.634
Y 4c 0.074 0.273 0.869
Y 4c 0.925 0.387 0.635
Y 4c 0.699 0.578 0.508
Y 4c 0.699 0.075 0.007
Y 4c 0.616 0.581 0.697
Y 4c 0.614 0.075 0.194
Zn 2a 0.000 0.428 0.000
Zn 2b 0.000 0.581 0.500
Sn 2a 0.000 0.725 0.000
Sn 4c 0.104 0.579 0.778
Sn 4c 0.604 0.578 0.283
Sn 2b 0.500 0.733 0.500
Sn 2b 0.000 0.922 0.500
Sn 2a 0.000 0.076 0.000
Y has 11 to 13 neighbours at 3.03–3.90 Å; Zn has 8 or 9 neighbours at 2.87–3.28 Å (uncounted ones from 3.30); Sn has 8 to 10 neighbours at 2.87–3.49 Å (uncounted ones from 3.30).
Volume 28.36 Å³/atom. Energy +5.2 meV/atom.

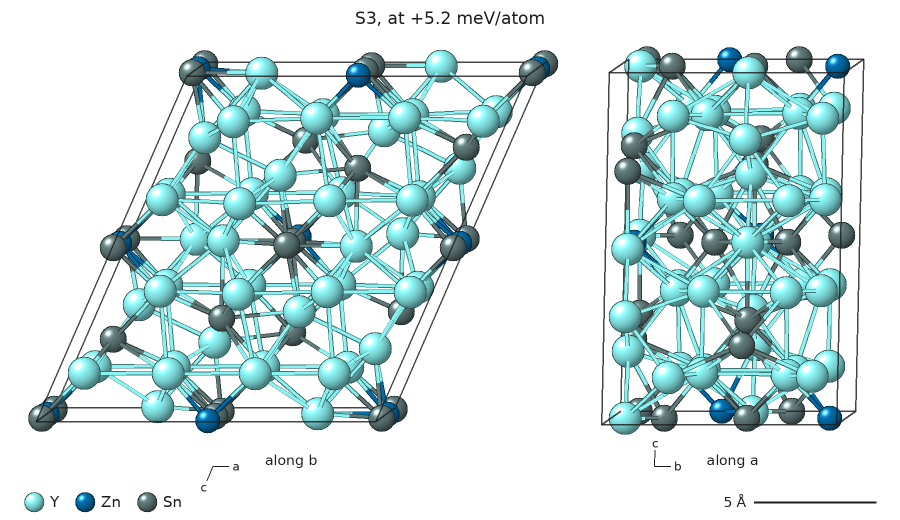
S3, at +5.2 meV/atom, seen along b (left) and along a (right), with its conventional cell outlined.

S4, with 34 atoms in the cell that was calculated:
C2; a 15.548, b 9.673, c 14.010, α 90.0, β 113.8, γ 90.0
Y 4c 0.869 0.305 0.573
Y 4c 0.134 0.811 0.924
Y 4c 0.865 0.679 0.311
Y 4c 0.631 0.326 0.186
Y 4c 0.696 0.500 0.614
Y 4c 0.370 0.816 0.315
Y 4c 0.864 0.695 0.575
Y 4c 0.634 0.692 0.926
Y 4c 0.508 0.503 0.698
Y 4c 0.629 0.679 0.186
Y 4c 0.804 0.502 0.884
Y 4c 0.993 0.502 0.800
Zn 2a 0.000 0.001 0.000
Zn 2b 0.500 0.648 0.500
Sn 2a 0.000 0.658 0.000
Sn 4c 0.279 0.000 0.103
Sn 4c 0.718 0.501 0.396
Sn 2a 0.000 0.348 0.000
Sn 2b 0.500 0.999 0.500
Sn 2b 0.000 0.851 0.500
Y has 11 to 13 neighbours at 3.03–3.88 Å; Zn has 8 or 9 neighbours at 2.87–3.26 Å (uncounted ones from 3.32); Sn has 8 to 10 neighbours at 2.87–3.49 Å (uncounted ones from 3.32).
Volume 28.35 Å³/atom. Energy +5.3 meV/atom.

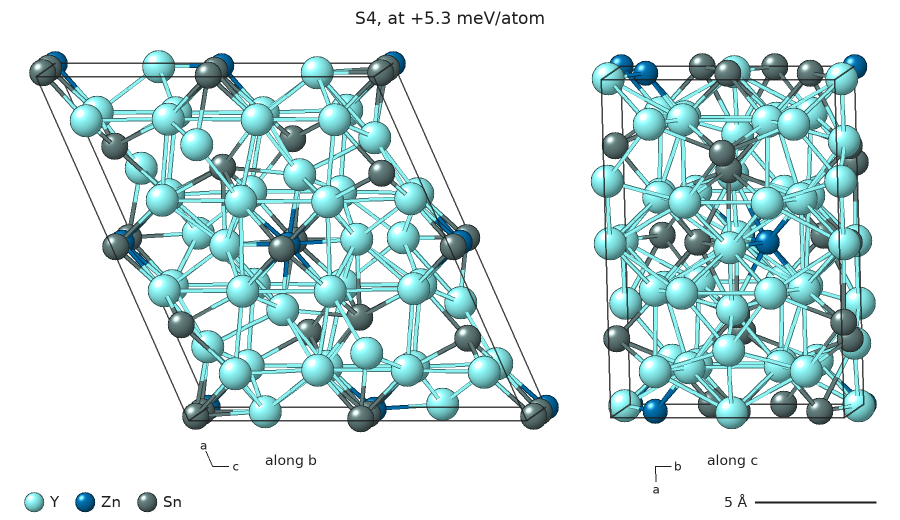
S4, at +5.3 meV/atom, seen along b (left) and along c (right), with its conventional cell outlined.

S5, with 34 atoms in the cell that was calculated:
C2; a 15.563, b 9.657, c 13.993, α 90.0, β 113.7, γ 90.0
Y 4c 0.871 0.309 0.071
Y 4c 0.136 0.809 0.423
Y 4c 0.373 0.174 0.816
Y 4c 0.139 0.823 0.690
Y 4c 0.696 0.500 0.118
Y 4c 0.378 0.819 0.821
Y 4c 0.865 0.693 0.075
Y 4c 0.636 0.696 0.425
Y 4c 0.005 0.003 0.199
Y 4c 0.637 0.685 0.691
Y 4c 0.305 0.003 0.388
Y 4c 0.990 0.502 0.300
Zn 2a 0.000 0.145 0.000
Zn 2a 0.000 0.501 0.000
Sn 2b 0.000 0.659 0.500
Sn 4c 0.284 0.001 0.606
Sn 4c 0.222 0.002 0.898
Sn 2b 0.500 0.502 0.500
Sn 2b 0.500 0.847 0.500
Sn 2a 0.000 0.852 0.000
Y has 11 to 13 neighbours at 2.98–3.92 Å; Zn has 8 or 9 neighbours at 2.83–3.27 Å; Sn has 8 to 10 neighbours at 2.83–3.50 Å (uncounted ones from 3.31).
Volume 28.32 Å³/atom. Energy +5.4 meV/atom.

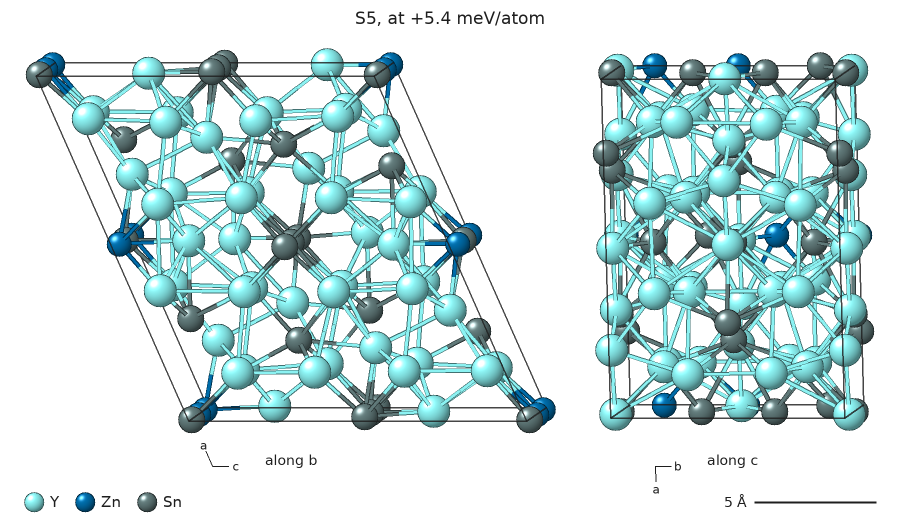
S5, at +5.4 meV/atom, seen along b (left) and along c (right), with its conventional cell outlined.

S6, with 34 atoms in the cell that was calculated:
C2; a 13.989, b 9.663, c 15.559, α 90.0, β 113.7, γ 90.0
Y 4c 0.189 0.322 0.134
Y 4c 0.190 0.682 0.139
Y 4c 0.321 0.678 0.377
Y 4c 0.313 0.322 0.371
Y 4c 0.923 0.808 0.633
Y 4c 0.426 0.692 0.628
Y 4c 0.573 0.807 0.862
Y 4c 0.926 0.693 0.137
Y 4c 0.199 0.497 0.509
Y 4c 0.700 0.500 0.006
Y 4c 0.114 0.003 0.196
Y 4c 0.615 0.997 0.695
Zn 2b 0.500 0.853 0.500
Zn 2b 0.000 0.996 0.500
Sn 2b 0.000 0.651 0.500
Sn 4c 0.102 0.999 0.777
Sn 4c 0.106 0.501 0.284
Sn 2a 0.000 0.154 0.000
Sn 2a 0.000 0.846 0.000
Sn 2a 0.000 0.503 0.000
Y has 11 to 13 neighbours at 2.99–3.93 Å; Zn has 8 or 9 neighbours at 2.88–3.24 Å (uncounted ones from 3.33); Sn has 8 to 10 neighbours at 2.88–3.46 Å (uncounted ones from 3.32).
Volume 28.33 Å³/atom. Energy +6.1 meV/atom.

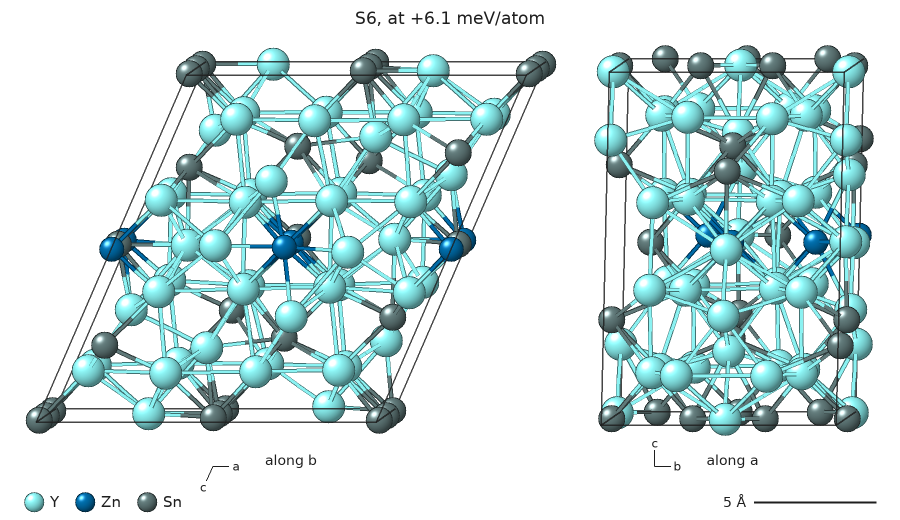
S6, at +6.1 meV/atom, seen along b (left) and along a (right), with its conventional cell outlined.

S7, with 34 atoms in the cell that was calculated:
P1; a 8.105, b 8.510, c 15.707, α 100.5, β 95.2, γ 113.2
Y 0.930 0.480 0.322
Y 0.828 0.296 0.092
Y 0.603 0.077 0.328
Y 0.406 0.179 0.146
Y 0.395 0.368 0.376
Y 0.150 0.937 0.412
Y 0.964 0.041 0.229
Y 0.291 0.465 0.021
Y 0.634 0.640 0.238
Y 0.780 0.669 0.035
Y 0.171 0.753 0.184
Y 0.739 0.825 0.468
Y 0.427 0.481 0.820
Y 0.330 0.295 0.592
Y 0.087 0.074 0.836
Y 0.917 0.190 0.651
Y 0.889 0.374 0.878
Y 0.655 0.936 0.914
Y 0.458 0.048 0.734
Y 0.793 0.461 0.523
Y 0.131 0.646 0.743
Y 0.265 0.657 0.540
Y 0.667 0.757 0.686
Y 0.220 0.828 0.967
Zn 0.029 0.064 0.030
Zn 0.852 0.712 0.855
Sn 0.008 0.239 0.441
Sn 0.360 0.713 0.357
Sn 0.203 0.404 0.202
Sn 0.560 0.884 0.117
Sn 0.498 0.237 0.943
Sn 0.708 0.419 0.709
Sn 0.054 0.885 0.621
Sn 0.533 0.057 0.532
Y has 11 to 13 neighbours at 2.99–3.89 Å (uncounted ones from 3.47); Zn has 8 or 9 neighbours at 2.82–3.27 Å (uncounted ones from 3.30); Sn has 8 to 10 neighbours at 2.82–3.51 Å (uncounted ones from 3.30).
Volume 28.34 Å³/atom. Energy +6.6 meV/atom.

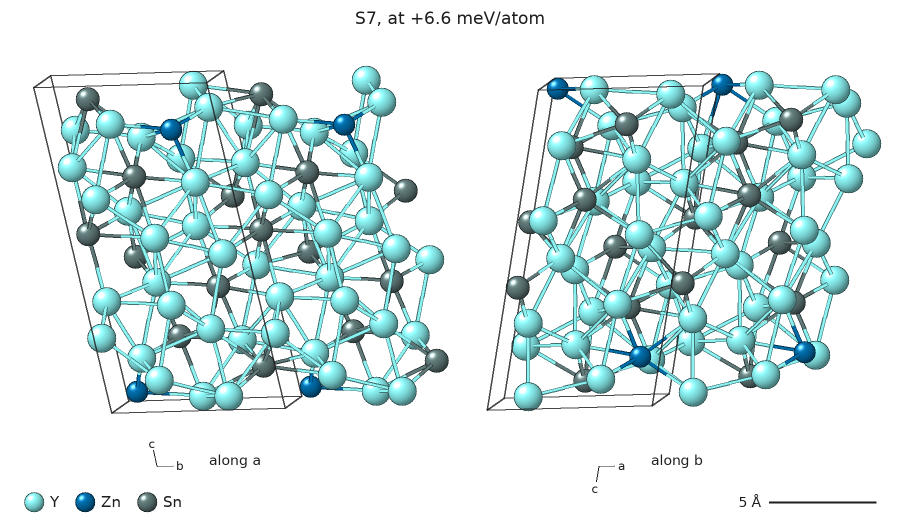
S7, at +6.6 meV/atom, seen along a (left) and along b (right), with its conventional cell outlined.

S8, with 34 atoms in the cell that was calculated:
Cm; a 20.533, b 9.232, c 14.525, α 90.0, β 134.9, γ 90.0
Y 4b 0.252 0.249 0.506
Y 2a 0.750 0.000 0.306
Y 2a 0.752 0.500 0.309
Y 2a 0.255 0.500 0.705
Y 2a 0.250 0.000 0.702
Y 2a 0.054 0.500 0.311
Y 2a 0.054 0.000 0.307
Y 2a 0.951 0.500 0.707
Y 4b 0.123 0.801 0.754
Y 2a 0.991 0.000 0.484
Y 2a 0.017 0.500 0.535
Y 2a 0.514 0.500 0.007
Y 2a 0.988 0.500 0.007
Y 2a 0.198 0.500 0.899
Y 2a 0.805 0.500 0.007
Y 4b 0.879 0.198 0.010
Y 4b 0.875 0.706 0.256
Y 4b 0.629 0.206 0.009
Y 2a 0.948 0.000 0.700
Zn 2a 0.679 0.500 0.033
Zn 2a 0.843 0.000 0.176
Sn 4b 0.899 0.250 0.504
Sn 4b 0.402 0.250 0.806
Sn 4b 0.103 0.251 0.209
Sn 4b 0.102 0.750 0.506
Y has 8 to 15 neighbours at 2.84–4.27 Å (uncounted ones from 3.31); Zn has 5 neighbours at 2.84–3.27 Å; Sn has 9 neighbours at 3.06–3.35 Å.
Volume 28.66 Å³/atom. Energy +9.7 meV/atom.

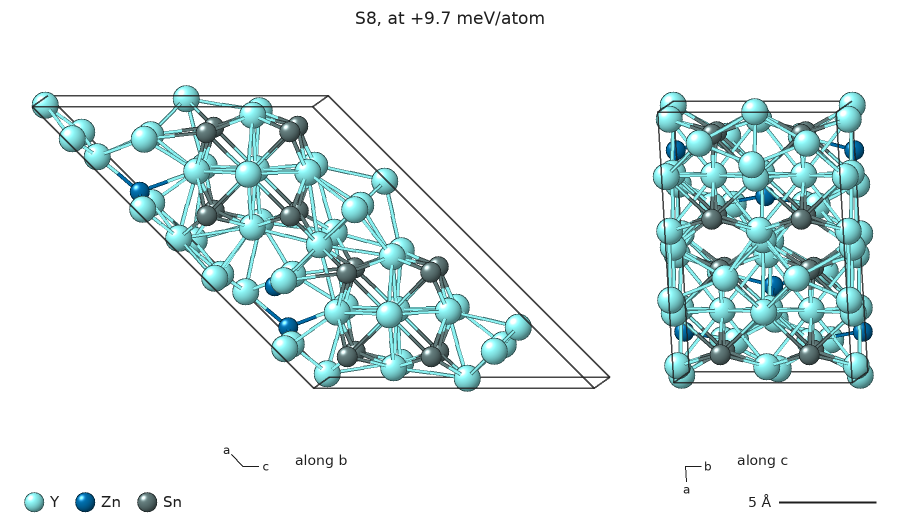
S8, at +9.7 meV/atom, seen along b (left) and along c (right), with its conventional cell outlined.

S9, with 34 atoms in the cell that was calculated:
Cm; a 20.533, b 9.237, c 14.515, α 90.0, β 135.0, γ 90.0
Y 2a 0.699 0.500 0.011
Y 2a 0.806 0.000 0.118
Y 4b 0.252 0.250 0.511
Y 2a 0.750 0.000 0.312
Y 2a 0.755 0.500 0.317
Y 2a 0.253 0.500 0.711
Y 2a 0.252 0.000 0.710
Y 2a 0.055 0.500 0.315
Y 2a 0.054 0.000 0.310
Y 2a 0.951 0.500 0.710
Y 4b 0.129 0.794 0.762
Y 2a 0.988 0.000 0.482
Y 2a 0.013 0.500 0.533
Y 2a 0.517 0.500 0.011
Y 2a 0.991 0.500 0.011
Y 4b 0.875 0.206 0.008
Y 4b 0.880 0.699 0.263
Y 4b 0.625 0.199 0.007
Y 2a 0.951 0.000 0.707
Zn 2a 0.167 0.500 0.841
Zn 2a 0.833 0.500 0.002
Sn 4b 0.902 0.250 0.512
Sn 4b 0.401 0.251 0.809
Sn 4b 0.102 0.250 0.212
Sn 4b 0.104 0.750 0.513
Y has 8 to 15 neighbours at 2.83–4.26 Å (uncounted ones from 3.31); Zn has 5 or 6 neighbours at 2.83–3.39 Å (uncounted ones from 3.48); Sn has 9 neighbours at 3.06–3.35 Å.
Volume 28.64 Å³/atom. Energy +9.7 meV/atom.

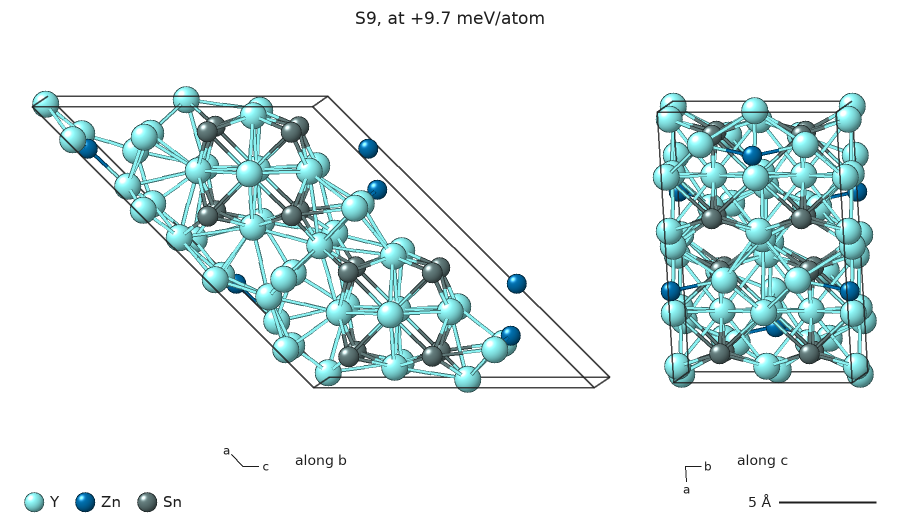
S9, at +9.7 meV/atom, seen along b (left) and along c (right), with its conventional cell outlined.

S10, with 34 atoms in the cell that was calculated:
C2/c; a 13.961, b 9.657, c 15.593, α 90.0, β 113.6, γ 90.0
Y 8f 0.190 0.066 0.386
Y 8f 0.817 0.430 0.123
Y 8f 0.428 0.055 0.882
Y 8f 0.426 0.556 0.386
Y 8f 0.700 0.753 0.758
Y 8f 0.115 0.745 0.445
Zn 4e 0.500 0.899 0.750
Sn 8f 0.105 0.751 0.032
Sn 4e 0.000 0.897 0.250
Sn 4e 0.000 0.754 0.750
Y has 11 to 13 neighbours at 3.02–3.89 Å; Zn has 9 neighbours at 2.85–3.14 Å; Sn has 8 to 10 neighbours at 2.85–3.50 Å (uncounted ones from 3.37, among them Sn).
Volume 28.33 Å³/atom. Energy +9.9 meV/atom.

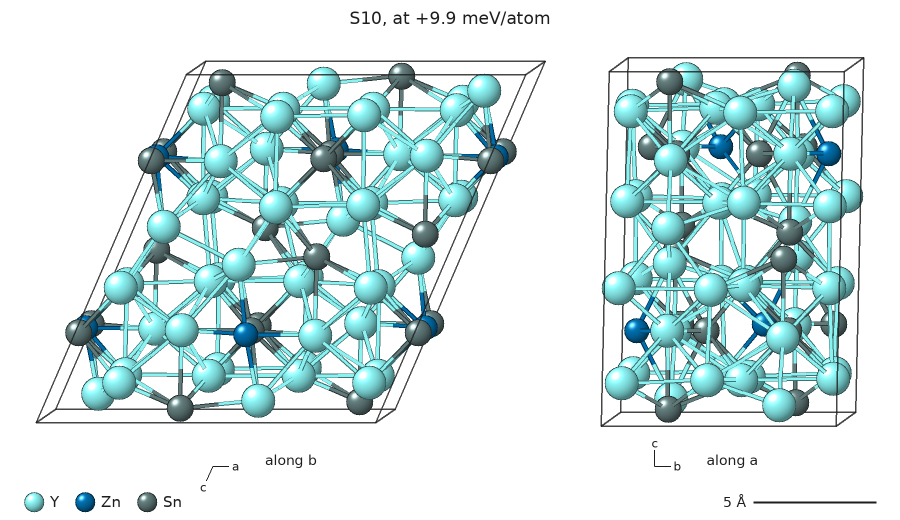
S10, at +9.9 meV/atom, seen along b (left) and along a (right), with its conventional cell outlined.

S11, with 34 atoms in the cell that was calculated:
P-1; a 8.926, b 11.043, c 11.250, α 97.7, β 113.0, γ 100.9
Y 2i 0.275 0.003 0.002
Y 2i 0.139 0.181 0.218
Y 2i 0.683 0.201 0.250
Y 2i 0.095 0.465 0.396
Y 2i 0.970 0.184 0.854
Y 2i 0.476 0.202 0.842
Y 2i 0.971 0.764 0.436
Y 2i 0.258 0.034 0.504
Y 2i 0.698 0.519 0.155
Y 2i 0.504 0.587 0.634
Y 2i 0.800 0.480 0.860
Y 2i 0.644 0.230 0.578
Zn 2i 0.627 0.674 0.397
Sn 2i 0.894 0.001 0.296
Sn 2i 0.642 0.696 0.941
Sn 2i 0.593 0.984 0.701
Sn 2i 0.857 0.309 0.070
Y has 10 to 15 neighbours at 2.82–4.26 Å (uncounted ones from 3.44); Zn has 6 neighbours at 2.82–3.35 Å (uncounted ones from 3.44); Sn has 9 neighbours at 3.05–3.43 Å.
Volume 28.68 Å³/atom. Energy +11.0 meV/atom.

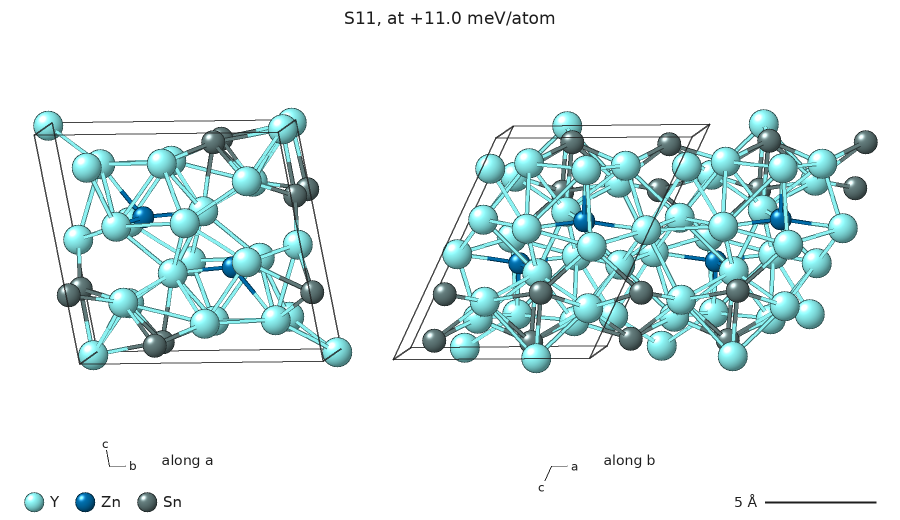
S11, at +11.0 meV/atom, seen along a (left) and along b (right), with its conventional cell outlined.

S12, with 34 atoms in the cell that was calculated:
P-1; a 8.116, b 8.491, c 15.693, α 100.2, β 95.5, γ 112.9
Y 2i 0.648 0.420 0.042
Y 2i 0.545 0.235 0.812
Y 2i 0.322 0.017 0.049
Y 2i 0.130 0.122 0.867
Y 2i 0.114 0.308 0.097
Y 2i 0.012 0.402 0.740
Y 2i 0.488 0.597 0.753
Y 2i 0.153 0.418 0.538
Y 2i 0.057 0.239 0.314
Y 2i 0.812 0.009 0.549
Y 2i 0.634 0.132 0.370
Y 2i 0.608 0.309 0.595
Zn 2i 0.572 0.646 0.573
Sn 2i 0.729 0.181 0.162
Sn 2i 0.077 0.651 0.076
Sn 2i 0.745 0.996 0.747
Sn 2i 0.223 0.174 0.660
Y has 11 to 13 neighbours at 3.03–4.20 Å (uncounted ones from 4.20); Zn has 9 neighbours at 2.83–3.12 Å; Sn has 8 to 10 neighbours at 2.93–3.48 Å (uncounted ones from 3.38, among them Zn).
Volume 28.35 Å³/atom. Energy +11.2 meV/atom.

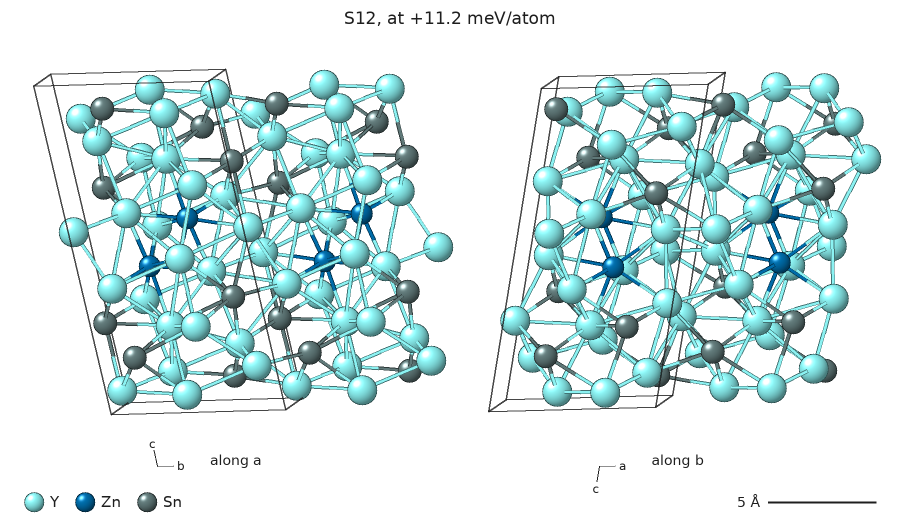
S12, at +11.2 meV/atom, seen along a (left) and along b (right), with its conventional cell outlined.

S13, with 17 atoms in the cell that was calculated:
C2; a 13.964, b 9.662, c 8.117, α 90.0, β 118.4, γ 90.0
Y 4c 0.291 0.482 0.227
Y 4c 0.054 0.360 0.239
Y 4c 0.444 0.495 0.765
Y 4c 0.081 0.676 0.891
Y 4c 0.795 0.371 0.237
Y 4c 0.808 0.674 0.516
Zn 2b 0.000 0.527 0.500
Sn 2b 0.000 0.822 0.500
Sn 4c 0.178 0.178 0.065
Sn 2b 0.000 0.178 0.500
Y has 11 to 13 neighbours at 3.03–3.84 Å; Zn has 9 neighbours at 2.85–3.17 Å; Sn has 8 to 10 neighbours at 2.85–3.48 Å (uncounted ones from 3.38, among them Sn).
Volume 28.35 Å³/atom. Energy +11.2 meV/atom.

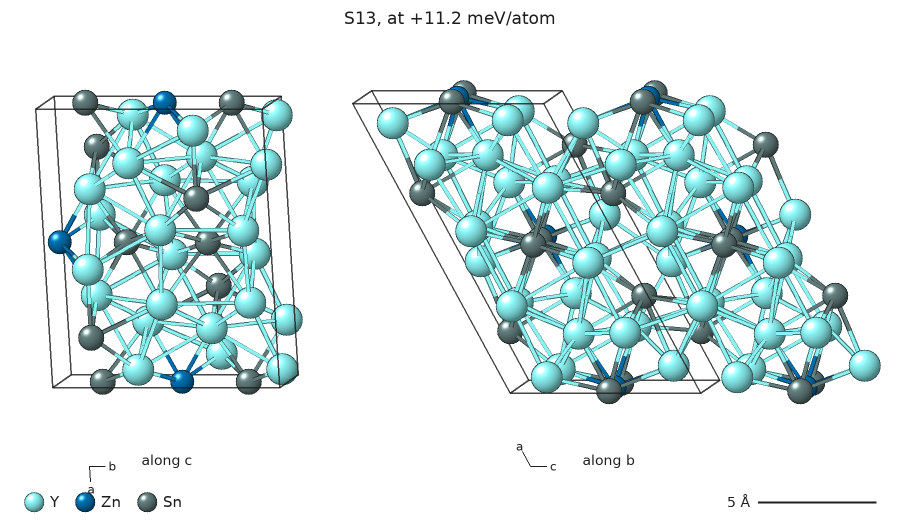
S13, at +11.2 meV/atom, seen along c (left) and along b (right), with its conventional cell outlined.

S14, with 34 atoms in the cell that was calculated:
C2/m; a 13.941, b 9.668, c 15.591, α 90.0, β 113.5, γ 90.0
Y 8j 0.689 0.820 0.635
Y 8j 0.816 0.184 0.872
Y 8j 0.926 0.804 0.130
Y 8j 0.573 0.807 0.361
Y 4i 0.698 0.000 0.008
Y 4i 0.701 0.500 0.507
Y 4i 0.616 0.500 0.697
Y 4i 0.612 0.000 0.192
Zn 4g 0.000 0.645 0.000
Sn 4i 0.603 0.500 0.281
Sn 4i 0.107 0.500 0.784
Sn 4h 0.500 0.653 0.500
Sn 2d 0.500 0.000 0.500
Sn 2a 0.000 0.000 0.000
Y has 11 to 13 neighbours at 3.04–4.20 Å (uncounted ones from 4.20); Zn has 9 neighbours at 2.80–3.10 Å; Sn has 8 to 10 neighbours at 2.97–3.50 Å (uncounted ones from 3.35, among them Zn).
Volume 28.33 Å³/atom. Energy +11.4 meV/atom.

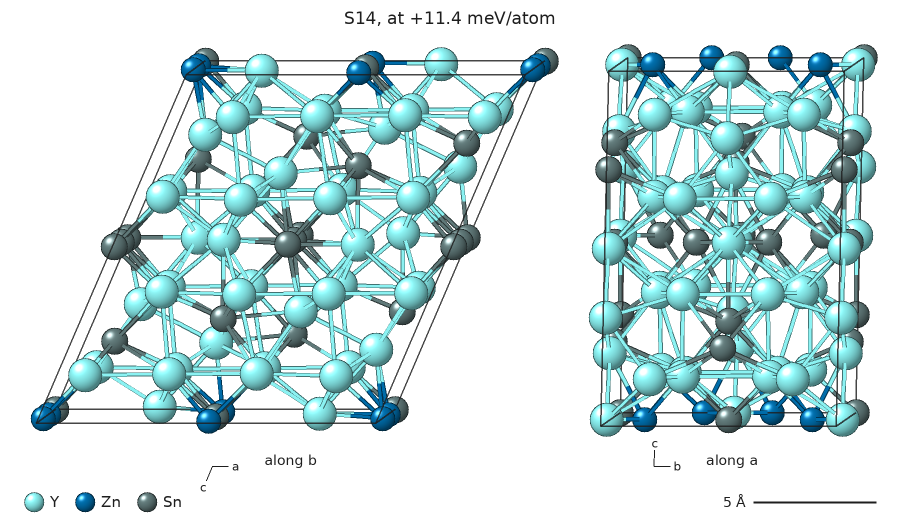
S14, at +11.4 meV/atom, seen along b (left) and along a (right), with its conventional cell outlined.

S15, with 34 atoms in the cell that was calculated:
Cm; a 20.801, b 8.979, c 14.722, α 90.0, β 134.5, γ 90.0
Y 4b 0.842 0.244 0.004
Y 2a 0.166 0.000 0.824
Y 2a 0.142 0.500 0.802
Y 2a 0.042 0.000 0.204
Y 2a 0.039 0.500 0.200
Y 2a 0.837 0.500 0.193
Y 2a 0.839 0.000 0.203
Y 2a 0.337 0.000 0.790
Y 4b 0.213 0.283 0.497
Y 2a 0.086 0.000 0.502
Y 2a 0.087 0.500 0.500
Y 2a 0.071 0.000 0.963
Y 2a 0.599 0.000 0.020
Y 2a 0.808 0.500 0.495
Y 2a 0.791 0.000 0.395
Y 4b 0.703 0.701 0.228
Y 4b 0.952 0.720 0.492
Y 4b 0.969 0.715 0.752
Y 2a 0.337 0.500 0.811
Zn 2a 0.873 0.000 0.660
Zn 2a 0.980 0.000 0.633
Sn 4b 0.190 0.251 0.702
Sn 4b 0.485 0.248 0.995
Sn 4b 0.191 0.749 0.997
Sn 4b 0.987 0.751 0.299
Y has 8 to 15 neighbours at 2.77–4.30 Å (uncounted ones from 3.33); Zn has 7 or 8 neighbours at 2.50–3.33 Å; Sn has 9 neighbours at 3.05–3.56 Å.
Volume 28.86 Å³/atom. Energy +15.0 meV/atom.

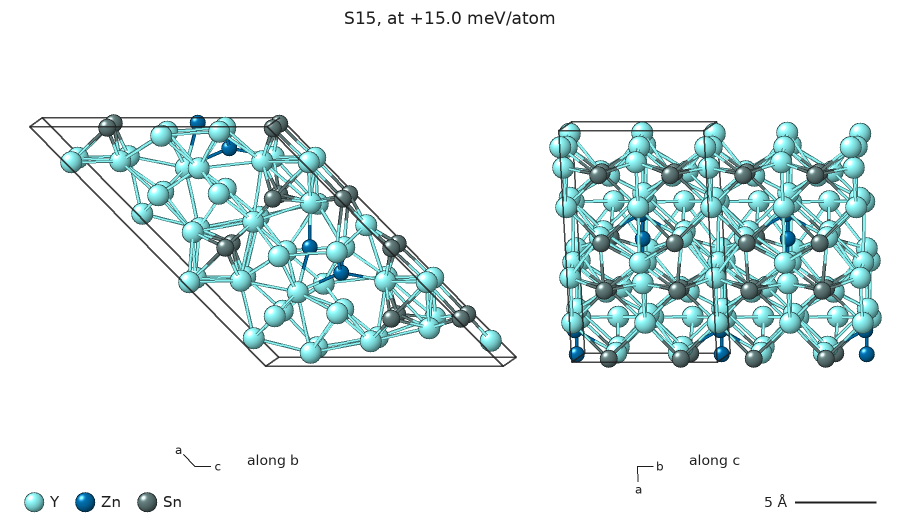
S15, at +15.0 meV/atom, seen along b (left) and along c (right), with its conventional cell outlined.

S16, with 17 atoms in the cell that was calculated:
R3; a 9.157, b 9.157, c 19.706, α 90.0, β 90.0, γ 120.0
Y 9b 0.617 0.621 0.179
Y 9b 0.585 0.914 0.915
Y 3a 0.333 0.667 0.086
Y 3a 0.333 0.667 0.293
Y 3a 0.333 0.667 0.633
Y 9b 0.706 0.042 0.075
Zn 3a 0.333 0.667 0.481
Sn 9b 0.027 0.367 0.009
Sn 3a 0.333 0.667 0.808
Y has 9 to 14 neighbours at 2.95–4.08 Å (uncounted ones from 3.57); Zn has 7 neighbours at 2.95–3.20 Å; Sn has 10 neighbours at 3.11–3.57 Å.
Volume 28.06 Å³/atom. Energy +17.2 meV/atom.

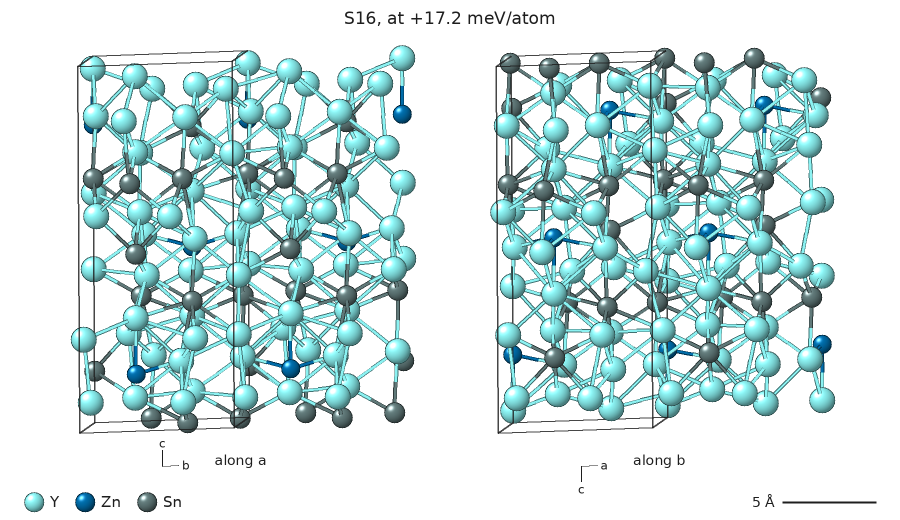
S16, at +17.2 meV/atom, seen along a (left) and along b (right), with its conventional cell outlined.

S17, with 34 atoms in the cell that was calculated:
P-1; a 8.510, b 11.196, c 12.414, α 63.7, β 70.0, γ 89.9
Y 2i 0.759 0.358 0.499
Y 2i 0.474 0.222 0.073
Y 2i 0.223 0.496 0.000
Y 2i 0.757 0.658 0.504
Y 2i 0.065 0.237 0.325
Y 2i 0.253 0.004 0.001
Y 2i 0.377 0.382 0.742
Y 2i 0.422 0.065 0.666
Y 2i 0.124 0.623 0.248
Y 2i 0.089 0.937 0.334
Y 2i 0.391 0.761 0.674
Y 2i 0.954 0.205 0.071
Zn 2i 0.898 0.465 0.205
Sn 2i 0.599 0.160 0.802
Sn 2i 0.406 0.453 0.188
Sn 2i 0.743 0.974 0.513
Sn 2i 0.099 0.152 0.803
Y has 11 to 15 neighbours at 2.92–4.22 Å (uncounted ones from 3.57); Zn has 7 neighbours at 2.92–3.06 Å; Sn has 8 or 9 neighbours at 3.00–3.59 Å.
Volume 28.83 Å³/atom. Energy +17.4 meV/atom.

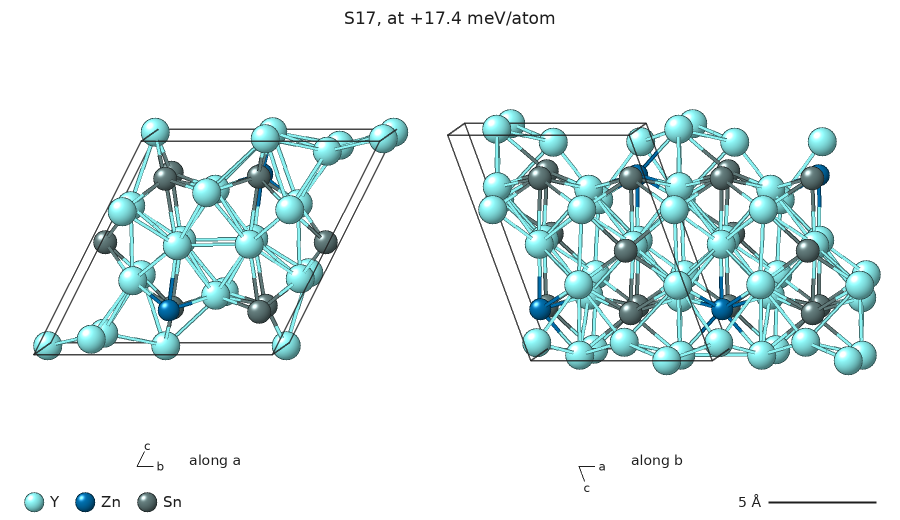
S17, at +17.4 meV/atom, seen along a (left) and along b (right), with its conventional cell outlined.

S18, with 34 atoms in the cell that was calculated:
P31c; a 9.175, b 9.175, c 13.086, α 90.0, β 90.0, γ 120.0
Y 2a 0.000 0.000 0.948
Y 2b 0.333 0.667 0.127
Y 2b 0.333 0.667 0.434
Y 6c 0.958 0.296 0.107
Y 6c 0.916 0.333 0.368
Y 6c 0.717 0.049 0.764
Zn 2a 0.000 0.000 0.714
Sn 6c 0.363 0.331 0.510
Sn 2b 0.333 0.667 0.708
Y has 10 to 14 neighbours at 2.92–4.01 Å (uncounted ones from 3.59); Zn has 8 neighbours at 2.92–3.48 Å; Sn has 10 neighbours at 3.10–3.59 Å.
Volume 28.06 Å³/atom. Energy +17.6 meV/atom.

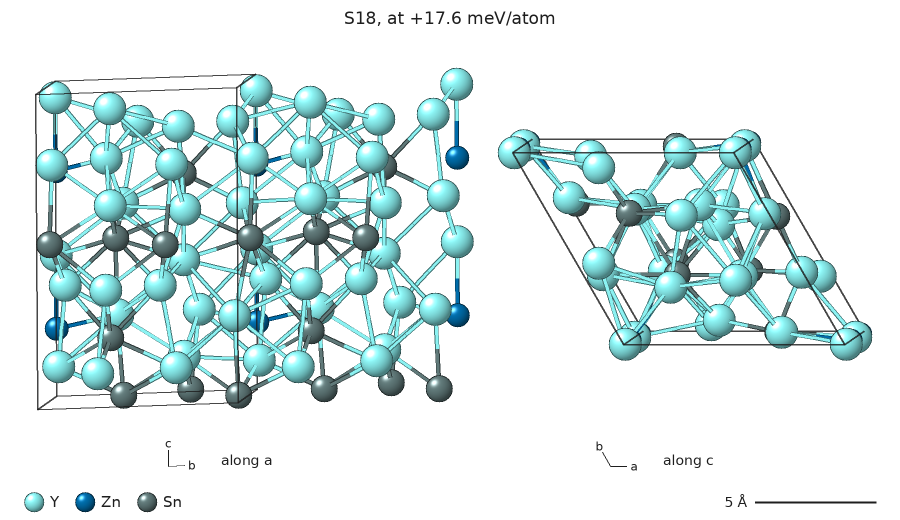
S18, at +17.6 meV/atom, seen along a (left) and along c (right), with its conventional cell outlined.

S19, with 34 atoms in the cell that was calculated:
P1; a 8.115, b 8.513, c 15.750, α 100.8, β 95.4, γ 112.9
Y 0.012 0.482 0.323
Y 0.408 0.299 0.591
Y 0.174 0.072 0.832
Y 0.001 0.179 0.649
Y 0.964 0.362 0.877
Y 0.231 0.939 0.411
Y 0.529 0.038 0.731
Y 0.366 0.457 0.021
Y 0.713 0.640 0.240
Y 0.851 0.657 0.040
Y 0.253 0.751 0.185
Y 0.824 0.825 0.470
Y 0.503 0.472 0.819
Y 0.908 0.291 0.092
Y 0.685 0.078 0.329
Y 0.487 0.179 0.147
Y 0.476 0.369 0.377
Y 0.726 0.934 0.914
Y 0.044 0.040 0.229
Y 0.877 0.464 0.524
Y 0.208 0.638 0.740
Y 0.345 0.662 0.541
Y 0.752 0.752 0.684
Y 0.308 0.823 0.970
Zn 0.132 0.878 0.621
Zn 0.107 0.057 0.030
Sn 0.578 0.233 0.943
Sn 0.442 0.715 0.358
Sn 0.782 0.400 0.704
Sn 0.640 0.882 0.118
Sn 0.612 0.058 0.533
Sn 0.088 0.238 0.441
Sn 0.933 0.710 0.859
Sn 0.283 0.404 0.203
Y has 11 to 13 neighbours at 3.05–4.24 Å (uncounted ones from 3.47); Zn has 8 or 10 neighbours at 3.10–3.55 Å (uncounted ones from 3.32, among them Sn); Sn has 8 to 10 neighbours at 2.99–3.50 Å (uncounted ones from 3.30, among them Zn).
Volume 28.45 Å³/atom. Energy +18.2 meV/atom.

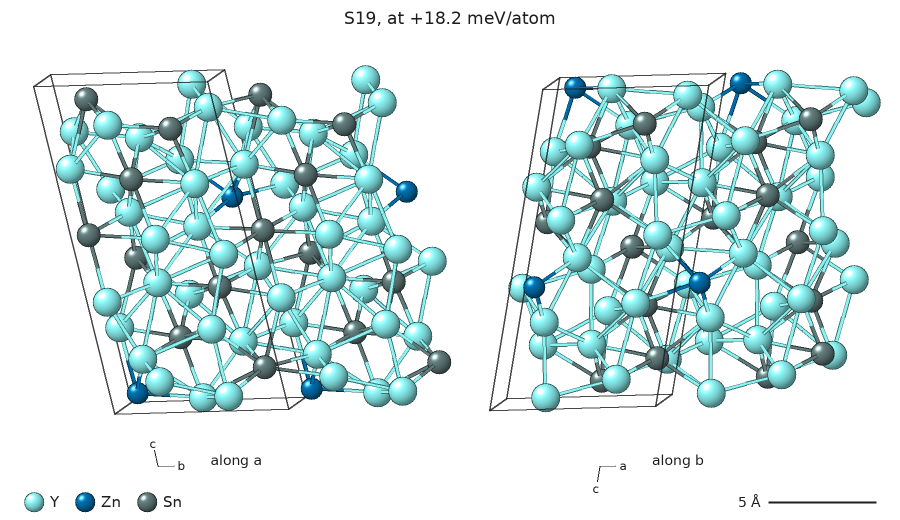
S19, at +18.2 meV/atom, seen along a (left) and along b (right), with its conventional cell outlined.

S20, with 34 atoms in the cell that was calculated:
Cm; a 14.013, b 9.659, c 15.646, α 90.0, β 114.0, γ 90.0
Y 4b 0.195 0.321 0.138
Y 4b 0.313 0.180 0.864
Y 4b 0.313 0.677 0.372
Y 4b 0.186 0.177 0.628
Y 4b 0.925 0.809 0.633
Y 4b 0.577 0.808 0.863
Y 4b 0.571 0.687 0.363
Y 4b 0.929 0.307 0.135
Y 2a 0.199 0.500 0.507
Y 2a 0.703 0.500 0.005
Y 2a 0.805 0.000 0.998
Y 2a 0.299 0.000 0.491
Y 2a 0.114 0.000 0.195
Y 2a 0.617 0.000 0.695
Y 2a 0.388 0.500 0.805
Y 2a 0.884 0.500 0.302
Zn 2a 0.398 0.500 0.222
Zn 2a 0.500 0.500 0.495
Sn 4b 0.000 0.655 0.499
Sn 2a 0.104 0.000 0.777
Sn 2a 0.106 0.500 0.283
Sn 2a 0.397 0.000 0.715
Sn 4b 0.504 0.655 0.999
Sn 2a 0.504 0.000 0.000
Y has 11 to 13 neighbours at 3.03–4.17 Å (uncounted ones from 3.48); Zn has 8 or 10 neighbours at 3.06–3.48 Å (uncounted ones from 3.33, among them Sn); Sn has 8 to 10 neighbours at 2.99–3.48 Å (uncounted ones from 3.33, among them Zn).
Volume 28.46 Å³/atom. Energy +18.4 meV/atom.

S21, with 34 atoms in the cell that was calculated:
P1; a 8.113, b 8.514, c 15.744, α 100.7, β 95.4, γ 113.0
Y 0.005 0.485 0.323
Y 0.408 0.295 0.590
Y 0.177 0.071 0.826
Y 0.991 0.179 0.646
Y 0.968 0.363 0.877
Y 0.231 0.943 0.415
Y 0.534 0.037 0.726
Y 0.370 0.462 0.022
Y 0.707 0.643 0.240
Y 0.841 0.658 0.039
Y 0.243 0.754 0.185
Y 0.815 0.829 0.470
Y 0.501 0.473 0.818
Y 0.899 0.296 0.093
Y 0.674 0.083 0.332
Y 0.487 0.185 0.148
Y 0.466 0.371 0.377
Y 0.717 0.931 0.910
Y 0.034 0.045 0.232
Y 0.866 0.462 0.522
Y 0.207 0.640 0.740
Y 0.347 0.666 0.541
Y 0.755 0.753 0.682
Y 0.308 0.824 0.969
Zn 0.603 0.055 0.533
Zn 0.141 0.887 0.616
Sn 0.582 0.237 0.940
Sn 0.437 0.720 0.359
Sn 0.780 0.401 0.702
Sn 0.628 0.883 0.120
Sn 0.077 0.237 0.443
Sn 0.930 0.708 0.856
Sn 0.278 0.410 0.204
Sn 0.103 0.061 0.029
Y has 11 to 13 neighbours at 3.05–4.21 Å (uncounted ones from 3.40); Zn has 8 or 10 neighbours at 3.08–3.43 Å (uncounted ones from 3.30, among them Sn); Sn has 8 to 10 neighbours at 2.98–3.51 Å (uncounted ones from 3.30, among them Zn).
Volume 28.45 Å³/atom. Energy +18.7 meV/atom.

S22, with 34 atoms in the cell that was calculated:
Cm; a 14.063, b 20.598, c 8.489, α 90.0, β 127.1, γ 90.0
Y 2a 0.359 0.000 0.616
Y 4b 0.008 0.785 0.768
Y 4b 0.488 0.713 0.227
Y 4b 0.241 0.747 0.723
Y 2a 0.661 0.000 0.921
Y 4b 0.148 0.915 0.638
Y 4b 0.750 0.754 0.265
Y 4b 0.002 0.621 0.490
Y 4b 0.650 0.585 0.159
Y 4b 0.502 0.874 0.013
Y 4b 0.852 0.914 0.369
Y 4b 0.349 0.585 0.831
Y 2a 0.342 0.000 0.084
Y 2a 0.644 0.000 0.385
Zn 4b 0.688 0.852 0.437
Sn 4b 0.818 0.650 0.567
Sn 4b 0.296 0.844 0.045
Sn 2a 0.983 0.000 0.231
Sn 4b 0.197 0.652 0.946
Sn 2a 0.020 0.000 0.770
Y has 11 to 15 neighbours at 2.90–4.08 Å (uncounted ones from 3.61); Zn has 7 neighbours at 2.90–3.09 Å; Sn has 8 or 9 neighbours at 3.02–3.61 Å.
Volume 28.85 Å³/atom. Energy +18.8 meV/atom.

S23, with 34 atoms in the cell that was calculated:
P1; a 9.373, b 11.126, c 11.308, α 79.9, β 65.5, γ 65.1
Y 0.001 0.008 0.509
Y 0.491 0.020 0.509
Y 0.442 0.823 0.312
Y 0.923 0.522 0.263
Y 0.046 0.211 0.707
Y 0.553 0.215 0.698
Y 0.240 0.218 0.315
Y 0.748 0.212 0.313
Y 0.739 0.825 0.708
Y 0.174 0.524 0.751
Y 0.502 0.523 0.483
Y 0.980 0.523 0.539
Y 0.005 0.997 0.009
Y 0.480 0.047 0.009
Y 0.829 0.761 0.010
Y 0.299 0.415 0.004
Y 0.062 0.274 0.014
Y 0.306 0.525 0.264
Y 0.571 0.520 0.750
Y 0.807 0.518 0.884
Y 0.665 0.275 0.016
Y 0.936 0.825 0.319
Y 0.248 0.821 0.701
Y 0.416 0.759 0.011
Zn 0.135 0.693 0.051
Zn 0.145 0.716 0.509
Sn 0.658 0.524 0.176
Sn 0.644 0.720 0.507
Sn 0.845 0.015 0.810
Sn 0.148 0.014 0.210
Sn 0.344 0.321 0.506
Sn 0.847 0.316 0.506
Sn 0.643 0.017 0.210
Sn 0.343 0.018 0.810
Y has 8 to 15 neighbours at 2.85–4.29 Å (uncounted ones from 3.19); Zn has 7 or 9 neighbours at 2.85–3.32 Å; Sn has 9 or 10 neighbours at 3.00–3.55 Å.
Volume 28.64 Å³/atom. Energy +19.1 meV/atom.

S24, with 17 atoms in the cell that was calculated:
P1; a 8.438, b 8.697, c 8.729, α 63.8, β 90.0, γ 61.0
Y 0.069 0.815 0.156
Y 0.648 0.802 0.024
Y 0.264 0.688 0.559
Y 0.952 0.312 0.971
Y 0.705 0.233 0.762
Y 0.451 0.198 0.506
Y 0.381 0.000 0.265
Y 0.188 0.001 0.764
Y 0.882 0.555 0.495
Y 0.437 0.446 0.034
Y 0.938 0.766 0.768
Y 0.884 0.184 0.373
Zn 0.728 0.001 0.263
Sn 0.080 0.434 0.211
Sn 0.515 0.565 0.319
Sn 0.583 0.712 0.714
Sn 0.295 0.288 0.816
Y has 10 to 15 neighbours at 2.93–4.24 Å (uncounted ones from 3.40); Zn has 7 neighbours at 2.93–3.50 Å; Sn has 9 or 10 neighbours at 3.07–3.59 Å.
Volume 28.47 Å³/atom. Energy +19.3 meV/atom.

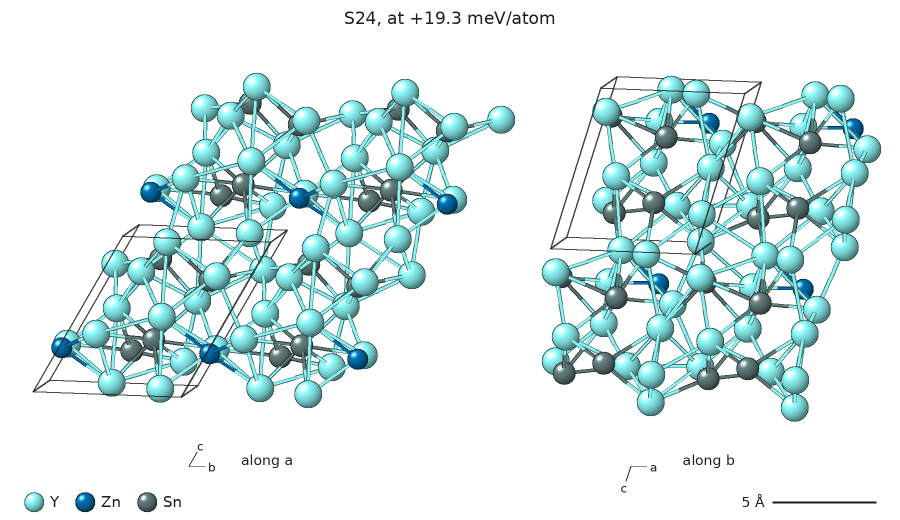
S24, at +19.3 meV/atom, seen along a (left) and along b (right), with its conventional cell outlined.

S25, with 34 atoms in the cell that was calculated:
P1; a 9.029, b 10.950, c 11.236, α 97.8, β 113.3, γ 100.8
Y 0.275 0.005 0.000
Y 0.722 0.992 0.996
Y 0.135 0.177 0.216
Y 0.683 0.201 0.249
Y 0.304 0.806 0.750
Y 0.102 0.464 0.402
Y 0.972 0.179 0.856
Y 0.475 0.193 0.846
Y 0.031 0.817 0.144
Y 0.971 0.762 0.430
Y 0.253 0.035 0.510
Y 0.752 0.957 0.500
Y 0.903 0.536 0.600
Y 0.697 0.516 0.158
Y 0.520 0.621 0.636
Y 0.881 0.828 0.788
Y 0.788 0.479 0.852
Y 0.650 0.220 0.579
Y 0.351 0.773 0.411
Y 0.492 0.408 0.374
Y 0.305 0.483 0.843
Y 0.019 0.234 0.566
Y 0.521 0.799 0.156
Y 0.197 0.514 0.139
Zn 0.624 0.670 0.391
Zn 0.106 0.002 0.705
Sn 0.384 0.338 0.612
Sn 0.892 0.002 0.296
Sn 0.643 0.694 0.944
Sn 0.359 0.306 0.059
Sn 0.589 0.972 0.697
Sn 0.854 0.308 0.067
Sn 0.141 0.686 0.931
Sn 0.410 0.020 0.302
Y has 9 to 15 neighbours at 2.84–4.21 Å (uncounted ones from 3.32); Zn has 7 or 9 neighbours at 2.84–3.40 Å (uncounted ones from 3.41); Sn has 9 neighbours at 3.04–3.53 Å.
Volume 28.66 Å³/atom. Energy +19.4 meV/atom.

S26, with 34 atoms in the cell that was calculated:
P1; a 9.058, b 10.971, c 11.181, α 97.5, β 113.3, γ 101.1
Y 0.277 0.005 0.001
Y 0.719 0.998 0.985
Y 0.122 0.173 0.209
Y 0.688 0.197 0.245
Y 0.323 0.802 0.749
Y 0.098 0.465 0.400
Y 0.975 0.182 0.856
Y 0.474 0.203 0.844
Y 0.030 0.818 0.144
Y 0.980 0.765 0.434
Y 0.263 0.041 0.507
Y 0.736 0.962 0.499
Y 0.898 0.532 0.599
Y 0.695 0.516 0.158
Y 0.509 0.591 0.628
Y 0.859 0.824 0.783
Y 0.805 0.488 0.863
Y 0.649 0.224 0.597
Y 0.353 0.778 0.424
Y 0.481 0.379 0.370
Y 0.302 0.484 0.842
Y 0.025 0.235 0.564
Y 0.525 0.806 0.154
Y 0.215 0.521 0.149
Zn 0.372 0.328 0.607
Zn 0.587 0.981 0.695
Sn 0.618 0.661 0.389
Sn 0.890 0.997 0.295
Sn 0.641 0.696 0.941
Sn 0.358 0.305 0.059
Sn 0.104 0.995 0.700
Sn 0.859 0.314 0.068
Sn 0.146 0.692 0.930
Sn 0.410 0.027 0.301
Y has 8 to 15 neighbours at 2.85–4.23 Å (uncounted ones from 3.25); Zn has 8 or 9 neighbours at 2.85–3.40 Å; Sn has 9 neighbours at 3.04–3.47 Å.
Volume 28.65 Å³/atom. Energy +19.4 meV/atom.

S27, with 34 atoms in the cell that was calculated:
Ima2; a 9.061, b 14.512, c 14.949, α 90.0, β 90.0, γ 90.0
Y 4a 0.500 0.500 0.486
Y 4b 0.750 0.498 0.666
Y 4b 0.750 0.503 0.291
Y 4b 0.750 0.302 0.491
Y 4b 0.250 0.288 0.492
Y 4b 0.750 0.745 0.743
Y 4b 0.250 0.745 0.743
Y 4b 0.250 0.038 0.528
Y 8c 0.537 0.128 0.625
Y 8c 0.453 0.619 0.878
Zn 4b 0.250 0.441 0.843
Sn 8c 0.998 0.649 0.637
Sn 8c 0.500 0.653 0.345
Y has 10 to 15 neighbours at 2.78–4.28 Å (uncounted ones from 3.65); Zn has 7 neighbours at 2.78–3.21 Å; Sn has 9 neighbours at 3.07–3.65 Å.
Volume 28.91 Å³/atom. Energy +19.6 meV/atom.

S28, with 34 atoms in the cell that was calculated:
P2/c; a 12.245, b 6.477, c 17.181, α 90.0, β 134.2, γ 90.0
Y 4g 0.440 0.264 0.603
Y 4g 0.556 0.762 0.951
Y 4g 0.923 0.471 0.113
Y 4g 0.732 0.319 0.350
Y 4g 0.838 0.196 0.889
Y 4g 0.193 0.967 0.802
Zn 2f 0.500 0.975 0.750
Sn 4g 0.734 0.473 0.677
Sn 4g 0.876 0.965 0.061
Y has 11 to 13 neighbours at 2.80–4.04 Å (uncounted ones from 3.32); Zn has 8 neighbours at 2.80–3.33 Å; Sn has 9 neighbours at 3.03–3.41 Å.
Volume 28.72 Å³/atom. Energy +19.7 meV/atom.

S29, with 34 atoms in the cell that was calculated:
P-1; a 8.215, b 9.709, c 12.716, α 97.6, β 103.9, γ 95.1
Y 2i 0.341 0.459 0.061
Y 2i 0.809 0.894 0.396
Y 2i 0.396 0.741 0.273
Y 2i 0.956 0.408 0.115
Y 2i 0.987 0.796 0.126
Y 2i 0.497 0.169 0.958
Y 2i 0.002 0.215 0.352
Y 2i 0.062 0.614 0.389
Y 2i 0.630 0.313 0.227
Y 2i 0.237 0.104 0.139
Y 2i 0.338 0.438 0.556
Y 2i 0.517 0.160 0.438
Zn 2i 0.597 0.027 0.237
Sn 2i 0.301 0.399 0.300
Sn 2i 0.712 0.629 0.202
Sn 2i 0.183 0.941 0.371
Sn 2i 0.832 0.084 0.098
Y has 11 to 13 neighbours at 2.79–4.08 Å (uncounted ones from 3.53); Zn has 6 neighbours at 2.79–3.24 Å (uncounted ones from 2.97, among them Sn); Sn has 9 or 10 neighbours at 2.97–3.62 Å.
Volume 28.49 Å³/atom. Energy +19.8 meV/atom.

S30, with 34 atoms in the cell that was calculated:
C2; a 14.047, b 20.579, c 8.535, α 90.0, β 127.3, γ 90.0
Y 4c 0.144 0.503 0.384
Y 4c 0.992 0.787 0.229
Y 4c 0.510 0.716 0.771
Y 4c 0.759 0.747 0.275
Y 4c 0.841 0.501 0.080
Y 4c 0.852 0.916 0.359
Y 2b 0.000 0.621 0.500
Y 4c 0.349 0.587 0.831
Y 2a 0.500 0.877 0.000
Y 4c 0.749 0.747 0.734
Y 4c 0.850 0.917 0.843
Y 2a 0.000 0.627 0.000
Y 4c 0.352 0.587 0.369
Y 2b 0.500 0.882 0.500
Zn 4c 0.182 0.649 0.432
Sn 4c 0.699 0.845 0.949
Sn 4c 0.516 0.502 0.767
Sn 4c 0.800 0.653 0.051
Sn 4c 0.311 0.850 0.560
Y has 11 to 16 neighbours at 2.92–4.27 Å (uncounted ones from 3.55); Zn has 7 neighbours at 2.92–3.05 Å; Sn has 8 or 9 neighbours at 3.00–3.63 Å.
Volume 28.84 Å³/atom. Energy +20.0 meV/atom.

S31, with 34 atoms in the cell that was calculated:
P1; a 8.584, b 11.099, c 12.429, α 63.8, β 69.9, γ 90.0
Y 0.716 0.409 0.539
Y 0.547 0.547 0.962
Y 0.969 0.973 0.113
Y 0.717 0.245 0.049
Y 0.363 0.131 0.790
Y 0.910 0.522 0.707
Y 0.234 0.747 0.036
Y 0.253 0.112 0.537
Y 0.558 0.696 0.372
Y 0.613 0.382 0.285
Y 0.387 0.819 0.705
Y 0.094 0.994 0.369
Y 0.252 0.405 0.540
Y 0.998 0.538 0.967
Y 0.428 0.966 0.109
Y 0.245 0.266 0.046
Y 0.865 0.142 0.769
Y 0.389 0.525 0.710
Y 0.734 0.764 0.041
Y 0.715 0.098 0.538
Y 0.076 0.691 0.372
Y 0.096 0.370 0.309
Y 0.914 0.823 0.704
Y 0.545 0.989 0.367
Zn 0.231 0.749 0.543
Zn 0.385 0.226 0.240
Sn 0.386 0.600 0.233
Sn 0.585 0.305 0.840
Sn 0.080 0.916 0.845
Sn 0.885 0.605 0.238
Sn 0.077 0.292 0.854
Sn 0.737 0.763 0.536
Sn 0.886 0.204 0.237
Sn 0.584 0.905 0.840
Y has 10 to 16 neighbours at 2.92–4.35 Å (uncounted ones from 3.52); Zn has 7 or 8 neighbours at 2.92–3.16 Å; Sn has 8 or 9 neighbours at 3.00–3.73 Å (uncounted ones from 3.60).
Volume 28.85 Å³/atom. Energy +20.3 meV/atom.

S32, with 34 atoms in the cell that was calculated:
Cm; a 23.236, b 8.590, c 11.109, α 90.0, β 117.8, γ 90.0
Y 4b 0.243 0.231 0.566
Y 4b 0.455 0.726 0.427
Y 4b 0.027 0.272 0.999
Y 2a 0.499 0.000 0.703
Y 4b 0.239 0.230 0.867
Y 2a 0.329 0.000 0.450
Y 2a 0.491 0.000 0.223
Y 2a 0.127 0.500 0.601
Y 2a 0.158 0.500 0.282
Y 2a 0.367 0.000 0.839
Y 2a 0.326 0.000 0.153
Y 2a 0.156 0.500 0.974
Y 2a 0.500 0.500 0.725
Y 2a 0.327 0.500 0.454
Y 2a 0.493 0.500 0.205
Y 2a 0.114 0.000 0.590
Y 2a 0.158 0.000 0.279
Y 2a 0.357 0.500 0.829
Y 2a 0.326 0.500 0.148
Y 2a 0.154 0.000 0.982
Zn 4b 0.093 0.250 0.757
Sn 4b 0.090 0.250 0.370
Sn 4b 0.398 0.750 0.675
Sn 4b 0.242 0.251 0.217
Sn 4b 0.394 0.750 0.059
Y has 9 to 16 neighbours at 2.92–4.30 Å (uncounted ones from 3.58); Zn has 7 neighbours at 2.92–3.10 Å; Sn has 8 or 9 neighbours at 3.01–3.57 Å (uncounted ones from 3.66).
Volume 28.83 Å³/atom. Energy +20.4 meV/atom.

S33, with 34 atoms in the cell that was calculated:
P1; a 8.546, b 11.705, c 11.936, α 116.4, β 111.0, γ 90.0
Y 0.294 0.787 0.577
Y 0.717 0.218 0.436
Y 0.007 0.352 0.013
Y 0.932 0.785 0.875
Y 0.100 0.294 0.728
Y 0.383 0.615 0.291
Y 0.057 0.543 0.607
Y 0.353 0.294 0.237
Y 0.492 0.958 0.463
Y 0.188 0.026 0.850
Y 0.332 0.956 0.164
Y 0.226 0.615 0.992
Y 0.781 0.783 0.576
Y 0.227 0.210 0.450
Y 0.509 0.362 0.016
Y 0.449 0.785 0.884
Y 0.630 0.294 0.729
Y 0.910 0.616 0.294
Y 0.549 0.537 0.604
Y 0.886 0.294 0.238
Y 0.973 0.957 0.465
Y 0.663 0.032 0.853
Y 0.834 0.957 0.166
Y 0.768 0.614 0.994
Zn 0.199 0.492 0.396
Zn 0.880 0.489 0.760
Sn 0.034 0.087 0.067
Sn 0.849 0.088 0.698
Sn 0.122 0.801 0.244
Sn 0.544 0.101 0.088
Sn 0.342 0.099 0.683
Sn 0.689 0.481 0.377
Sn 0.609 0.773 0.216
Sn 0.390 0.483 0.779
Y has 11 to 16 neighbours at 2.92–4.32 Å (uncounted ones from 3.62); Zn has 7 or 8 neighbours at 2.92–3.49 Å; Sn has 8 or 9 neighbours at 3.02–3.80 Å (uncounted ones from 3.80).
Volume 28.83 Å³/atom. Energy +20.5 meV/atom.

S34, with 34 atoms in the cell that was calculated:
Cm; a 22.326, b 8.532, c 11.709, α 90.0, β 118.5, γ 90.0
Y 2a 0.293 0.000 0.797
Y 2a 0.221 0.500 0.220
Y 2a 0.013 0.000 0.368
Y 2a 0.442 0.500 0.795
Y 4b 0.369 0.735 0.303
Y 4b 0.151 0.258 0.625
Y 4b 0.308 0.744 0.548
Y 4b 0.116 0.235 0.286
Y 4b 0.236 0.255 0.966
Y 4b 0.431 0.756 0.040
Y 4b 0.087 0.227 0.966
Y 4b 0.002 0.233 0.625
Y 2a 0.294 0.500 0.793
Y 2a 0.232 0.000 0.227
Y 2a 0.011 0.500 0.366
Y 2a 0.449 0.000 0.796
Zn 2a 0.033 0.000 0.093
Zn 2a 0.388 0.500 0.499
Sn 2a 0.351 0.500 0.097
Sn 2a 0.199 0.000 0.496
Sn 2a 0.128 0.000 0.792
Sn 2a 0.046 0.500 0.098
Sn 2a 0.348 0.000 0.108
Sn 2a 0.191 0.500 0.479
Sn 2a 0.112 0.500 0.799
Sn 2a 0.393 0.000 0.492
Y has 11 to 16 neighbours at 2.92–4.27 Å (uncounted ones from 3.45); Zn has 7 or 8 neighbours at 2.92–3.45 Å; Sn has 8 or 9 neighbours at 3.01–3.66 Å (uncounted ones from 3.67).
Volume 28.83 Å³/atom. Energy +20.5 meV/atom.

S35, with 34 atoms in the cell that was calculated:
P1; a 8.926, b 11.177, c 11.189, α 72.9, β 66.6, γ 78.1
Y 0.488 0.503 0.024
Y 0.987 0.503 0.024
Y 0.807 0.697 0.775
Y 0.313 0.699 0.781
Y 0.662 0.308 0.268
Y 0.168 0.310 0.273
Y 0.616 0.698 0.170
Y 0.108 0.703 0.184
Y 0.359 0.309 0.879
Y 0.716 0.267 0.593
Y 0.988 0.504 0.524
Y 0.488 0.504 0.524
Y 0.926 0.068 0.395
Y 0.680 0.024 0.884
Y 0.575 0.967 0.642
Y 0.400 0.040 0.407
Y 0.295 0.983 0.165
Y 0.654 0.743 0.463
Y 0.321 0.264 0.586
Y 0.049 0.939 0.654
Y 0.800 0.982 0.172
Y 0.259 0.740 0.456
Y 0.867 0.304 0.865
Y 0.175 0.025 0.877
Zn 0.030 0.200 0.601
Zn 0.946 0.807 0.446
Sn 0.135 0.508 0.728
Sn 0.531 0.197 0.096
Sn 0.444 0.810 0.952
Sn 0.839 0.499 0.321
Sn 0.342 0.502 0.320
Sn 0.947 0.806 0.958
Sn 0.028 0.201 0.091
Sn 0.633 0.505 0.729
Y has 9 to 15 neighbours at 2.77–4.18 Å (uncounted ones from 3.32); Zn has 6 neighbours at 2.77–3.31 Å; Sn has 9 neighbours at 3.03–3.37 Å.
Volume 28.65 Å³/atom. Energy +20.6 meV/atom.

S36, with 34 atoms in the cell that was calculated:
P1; a 8.929, b 11.170, c 11.200, α 72.9, β 66.6, γ 78.1
Y 0.476 0.503 0.028
Y 0.999 0.503 0.029
Y 0.805 0.691 0.786
Y 0.315 0.701 0.780
Y 0.665 0.310 0.267
Y 0.165 0.303 0.285
Y 0.618 0.695 0.171
Y 0.106 0.706 0.192
Y 0.361 0.305 0.880
Y 0.721 0.266 0.592
Y 0.989 0.501 0.530
Y 0.488 0.502 0.528
Y 0.921 0.062 0.394
Y 0.685 0.025 0.885
Y 0.577 0.964 0.649
Y 0.406 0.037 0.412
Y 0.299 0.984 0.167
Y 0.658 0.742 0.462
Y 0.325 0.263 0.586
Y 0.048 0.937 0.653
Y 0.797 0.982 0.171
Y 0.263 0.739 0.455
Y 0.864 0.308 0.873
Y 0.173 0.025 0.878
Zn 0.024 0.196 0.623
Zn 0.940 0.800 0.471
Sn 0.137 0.507 0.731
Sn 0.529 0.198 0.100
Sn 0.443 0.810 0.957
Sn 0.841 0.499 0.324
Sn 0.341 0.500 0.324
Sn 0.950 0.804 0.960
Sn 0.030 0.199 0.094
Sn 0.634 0.504 0.732
Y has 9 to 15 neighbours at 2.77–4.29 Å (uncounted ones from 3.30); Zn has 5 or 6 neighbours at 2.77–3.27 Å; Sn has 9 neighbours at 3.03–3.38 Å.
Volume 28.67 Å³/atom. Energy +20.7 meV/atom.

S37, with 34 atoms in the cell that was calculated:
P1; a 8.910, b 11.143, c 11.257, α 97.8, β 113.3, γ 101.7
Y 0.468 0.510 0.968
Y 0.009 0.511 0.968
Y 0.425 0.719 0.232
Y 0.902 0.700 0.201
Y 0.064 0.310 0.714
Y 0.573 0.328 0.735
Y 0.212 0.711 0.815
Y 0.712 0.699 0.821
Y 0.761 0.320 0.108
Y 0.690 0.273 0.391
Y 0.493 0.516 0.471
Y 0.989 0.511 0.468
Y 0.667 0.070 0.584
Y 0.440 0.028 0.103
Y 0.801 0.978 0.348
Y 0.203 0.053 0.595
Y 0.543 0.986 0.822
Y 0.880 0.753 0.521
Y 0.094 0.270 0.395
Y 0.269 0.963 0.327
Y 0.022 0.988 0.818
Y 0.283 0.751 0.524
Y 0.269 0.303 0.133
Y 0.927 0.031 0.099
Zn 0.405 0.223 0.440
Zn 0.634 0.816 0.591
Sn 0.140 0.514 0.263
Sn 0.371 0.204 0.897
Sn 0.597 0.813 0.039
Sn 0.842 0.507 0.671
Sn 0.338 0.510 0.671
Sn 0.099 0.814 0.033
Sn 0.881 0.210 0.894
Sn 0.636 0.514 0.263
Y has 9 to 15 neighbours at 2.77–4.41 Å (uncounted ones from 3.29); Zn has 6 neighbours at 2.77–3.34 Å; Sn has 9 neighbours at 3.04–3.43 Å.
Volume 28.71 Å³/atom. Energy +20.7 meV/atom.

S38, with 34 atoms in the cell that was calculated:
P1; a 8.918, b 11.156, c 11.231, α 72.9, β 66.6, γ 78.2
Y 0.491 0.501 0.010
Y 0.958 0.502 0.010
Y 0.800 0.706 0.749
Y 0.296 0.692 0.774
Y 0.646 0.302 0.261
Y 0.157 0.317 0.246
Y 0.599 0.701 0.161
Y 0.101 0.693 0.161
Y 0.343 0.311 0.869
Y 0.697 0.264 0.586
Y 0.973 0.505 0.508
Y 0.474 0.502 0.510
Y 0.912 0.065 0.390
Y 0.659 0.020 0.874
Y 0.549 0.968 0.629
Y 0.387 0.042 0.386
Y 0.274 0.978 0.155
Y 0.637 0.743 0.455
Y 0.300 0.262 0.580
Y 0.047 0.950 0.648
Y 0.790 0.979 0.160
Y 0.238 0.740 0.451
Y 0.858 0.296 0.845
Y 0.167 0.022 0.874
Zn 0.028 0.211 0.548
Zn 0.946 0.809 0.399
Sn 0.120 0.505 0.714
Sn 0.520 0.195 0.081
Sn 0.435 0.805 0.939
Sn 0.824 0.498 0.307
Sn 0.328 0.501 0.306
Sn 0.931 0.805 0.944
Sn 0.010 0.200 0.081
Sn 0.621 0.505 0.715
Y has 9 to 15 neighbours at 2.77–4.36 Å (uncounted ones from 3.29); Zn has 5 or 6 neighbours at 2.77–3.27 Å; Sn has 9 neighbours at 3.03–3.41 Å.
Volume 28.69 Å³/atom. Energy +20.7 meV/atom.

S39, with 34 atoms in the cell that was calculated:
P1; a 9.364, b 11.121, c 11.321, α 80.0, β 65.6, γ 65.2
Y 0.491 0.521 0.004
Y 0.989 0.508 0.004
Y 0.434 0.317 0.816
Y 0.937 0.313 0.806
Y 0.050 0.705 0.193
Y 0.551 0.701 0.204
Y 0.244 0.315 0.202
Y 0.745 0.310 0.195
Y 0.740 0.708 0.809
Y 0.558 0.765 0.512
Y 0.504 0.486 0.505
Y 0.980 0.536 0.503
Y 0.012 0.005 0.977
Y 0.478 0.002 0.033
Y 0.797 0.906 0.498
Y 0.306 0.007 0.378
Y 0.672 0.011 0.244
Y 0.916 0.248 0.503
Y 0.165 0.764 0.509
Y 0.423 0.011 0.758
Y 0.072 0.005 0.243
Y 0.329 0.249 0.506
Y 0.243 0.702 0.808
Y 0.806 0.014 0.759
Zn 0.631 0.184 0.553
Zn 0.343 0.812 0.001
Sn 0.157 0.014 0.670
Sn 0.143 0.505 0.704
Sn 0.642 0.213 0.002
Sn 0.844 0.505 0.305
Sn 0.344 0.508 0.305
Sn 0.144 0.208 0.003
Sn 0.845 0.808 0.000
Sn 0.644 0.508 0.704
Y has 8 to 15 neighbours at 2.86–4.28 Å (uncounted ones from 3.21); Zn has 7 or 9 neighbours at 2.86–3.36 Å; Sn has 9 or 10 neighbours at 3.01–3.54 Å.
Volume 28.66 Å³/atom. Energy +20.7 meV/atom.

The lowest state's formation energy from the elements is -0.523 eV per atom. It lies at +75.0 meV/atom against the lowest mixture of the competing phases that were tried. At 0 K in this potential, Y12ZnSn4 is unstable against decomposition into Y, Y5Sn3 and YZn. In this potential, at 100, 200, 300, 450, 600, 750 and 900 K Y12ZnSn4 is unstable, and would split into Y, Y5Sn3 and YZn.
